# The vibrations of BaZn3Au5

BaZn3Au5 is treated as an alloy, with no charges. These are the harmonic vibrations of its low states, in a learned interatomic potential.

## S1, at 0.0 meV/atom

Harmonic phonons, in a supercell of 108 atoms: the mean frequency is 3.11 THz and the highest 6.79 THz.
At the few wave vectors tested for instability, no mode lies below 0.3i THz.
The zero-point energy is 19.3 meV/atom. The vibrational free energy is -65.2 meV/atom at 300 K and -454.0 at 900 K, with entropies of 5.60 and 8.86 k per atom.

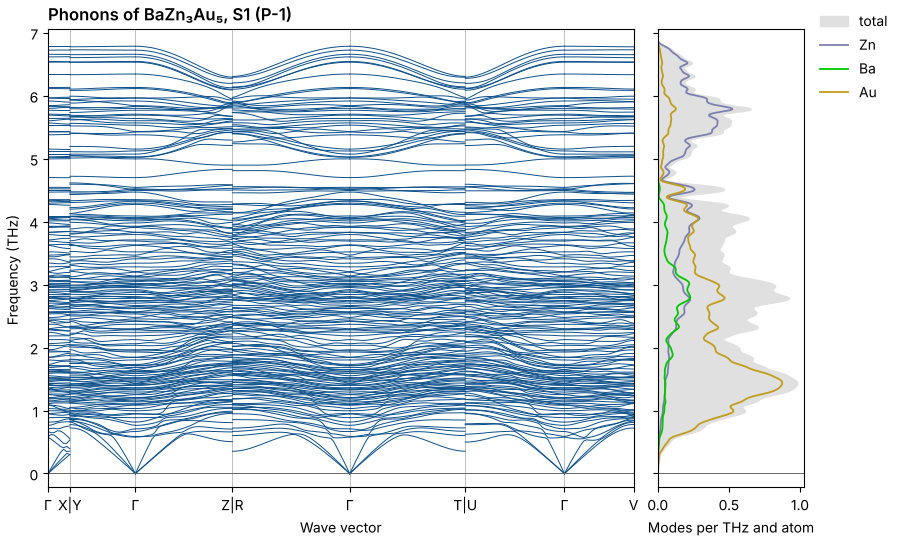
The phonon dispersion of S1, the lowest state, and its density of states by element, from finite displacements in a supercell of 864 atoms in the learned potential, with no splitting of longitudinal and transverse optical modes at Γ. No branch is imaginary. The top tenth of the frequency range, which ends near 6.8 THz, is 85% Zn by kinetic energy, and the lowest 15% of the modes are 86% Au.

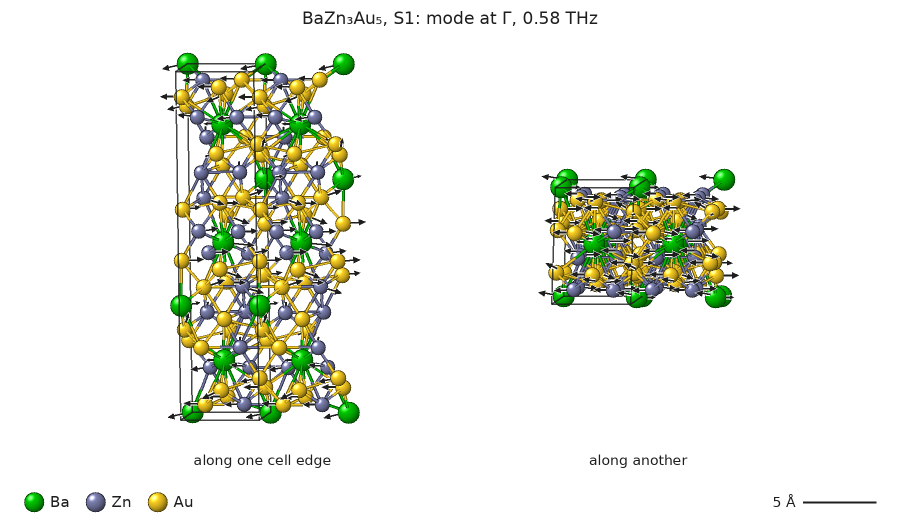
The lowest optical mode at Γ, in S1: 0.58 THz (19 cm⁻¹). By kinetic energy it is 75% Au, 13% Zn and 12% Ba. The arrows give the atoms' displacements, much enlarged and seen along two edges of the cell. Those under 15% of the largest are left out.

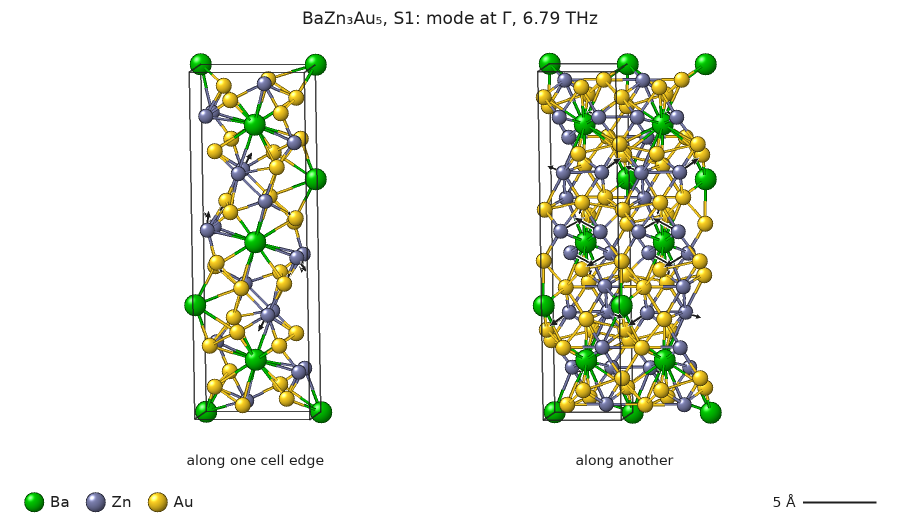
The highest mode at Γ, in S1: 6.79 THz (226 cm⁻¹). By kinetic energy it is 85% Zn and 15% Au. The arrows give the atoms' displacements, much enlarged and seen along two edges of the cell. Those under 15% of the largest are left out.
